# The electronic properties of each polymorph of Al5Bi2Cl21

The nominal charges in Al5Bi2Cl21 are Al +3, Bi +3 and Cl -1. A search with a learned interatomic potential found its low states, of which a few were chosen to stand for the rest. The states were relaxed in DFT (VASP 6.6.1, r²SCAN+rVV10, PAW, a cutoff of 600 eV, no spin-orbit coupling and no U), keeping their symmetry. They were picked by the potential's energies, as the lowest states of the close polymorphs and of some unlike ones, with samples of the orderings, so some low states are left out. The relaxations used a coarser k-mesh than the final energies and bands. A structure is given by its space group, its conventional cell in Å and degrees, and one atom of each site, with its Wyckoff position and fractional coordinates. Wave vectors and meshes refer to the primitive cell that was calculated, which isn't always the one printed. An atom's neighbours are those within 1.2 times the distance of its nearest, with each distance scaled by the two atoms' covalent radii, and any within the sum of those radii.

The states, with their space group (at a looser tolerance than in the listed structures), their energy in meV per atom above the lowest in DFT and in the learned potential, their volume in Å³/atom, and their r²SCAN+rVV10 gap in eV:
F1-1 (one ordering of polymorph F1), P1: 0.0, 0.0, 24.70, 4.06 (5.96 in the hybrid)
F1-3 (an ordering of polymorph F1), P1: +0.4, +0.5, 24.71, 4.08 (5.99 in the hybrid)
F2-1 (one ordering of polymorph F2), P-1: +1.9, +0.1, 24.75, 3.91 (5.78 in the hybrid)
F3-2 (an ordering of polymorph F3), C2: +2.0, +1.6, 24.66, 3.96 (5.86 in the hybrid)
F1-SQS (a special quasirandom structure of polymorph F1), P-1: +2.1, +1.7, 24.67, 3.90 (5.79 in the hybrid)
F3-1 (one ordering of polymorph F3), P-1: +2.5, +1.0, 24.78, 3.86 (5.73 in the hybrid)
F2-2 (an ordering of polymorph F2), P-1: +2.6, +0.4, 24.86, 3.99 (5.87 in the hybrid)
F1-28 (an ordering of polymorph F1), P1: +2.6, +2.7, 24.74, 4.13 (6.03 in the hybrid)
S458 (an ordered state), P-1: +3.0, +9.3, 24.87, 3.90 (5.76 in the hybrid)
F2-22 (an ordering of polymorph F2), P1: +3.7, +3.3, 24.73, 4.05 (5.96 in the hybrid)
F1-51 (an ordering of polymorph F1), P1: +4.4, +4.3, 24.81, 4.11 (6.01 in the hybrid), not fully relaxed
F3-16 (an ordering of polymorph F3), P1: +5.5, +4.5, 25.10, 4.02 (5.92 in the hybrid)
F2-51 (an ordering of polymorph F2), P-1: +6.4, +4.8, 24.98, 4.13 (6.01 in the hybrid)
F3-35 (an ordering of polymorph F3), P1: +6.7, +6.0, 25.29, 4.02 (5.91 in the hybrid), not fully relaxed
S456 (an ordered state), P1: +12.4, +9.1, 25.10, 3.98 (5.95 in the hybrid)
S466 (an ordered state of polymorph S457), P1: +12.5, +9.8, 24.93, 3.64 (5.55 in the hybrid)
S457 (an ordered state), P1: +12.5, +9.2, 24.95, 3.64 (5.55 in the hybrid)
S467 (an ordered state), P1: +13.1, +9.9, 25.26, 3.71 (5.61 in the hybrid)
S465 (an ordered state), P1: +16.3, +9.8, 26.06, 4.02 (6.02 in the hybrid)
S477 (an ordered state), P1: +22.9, +12.4, 28.07, 3.45 (5.87 in the hybrid)
S504 (an ordered state), P1: +30.0, +16.7, 28.57, 3.60 (5.73 in the hybrid)
S503 (an ordered state), P1: +32.6, +16.7, 28.71, 3.81 (6.03 in the hybrid)
S530 (an ordered state), P1: +35.0, +19.7, 30.42, 3.86 (6.07 in the hybrid)
S515 (an ordered state), P1: +36.2, +18.1, 29.36, 3.81 (6.02 in the hybrid)
S627 (an ordered state), P1: +39.6, +24.0, 27.04, 3.45 (5.62 in the hybrid)
S588 (an ordered state), P1: +47.1, +22.7, 30.07, 4.19 (6.91 in the hybrid)
S642 (an ordered state), P1: +48.0, +24.4, 29.91, 3.92 (6.16 in the hybrid)
S775 (an ordered state), P1: +52.2, +28.2, 30.24, 4.37 (7.11 in the hybrid)
S931 (an ordered state), P1: +56.2, +31.7, 29.71, 3.95 (6.62 in the hybrid)
The hybrid's share of exact exchange is 1/ε∞. For F2-1, F2-2, F3-1, F3-2, S456, S515, S530, S627, S642, F1-28, F1-51, F2-22, F2-51, S504, S503, F3-16, F3-35, S457, S458, S465, S466 and S467 it was taken from another low structure's ε∞. Any other ordering takes its framework's.

The polymorphs in DFT, with the static energy of the lowest state calculated for each, in meV per atom above the lowest of all and then against the competing mixture:
F1: 0.0, +16.7
F2: +1.9, +18.6
F3: +2.0, +18.6
S458: +3.0, +19.6
S456: +12.4, +29.1
S457: +12.5, +29.2
S467: +13.1, +29.8
S465: +16.3, +33.0
S477: +22.9, +39.5
S504: +30.0, +46.6
S503: +32.6, +49.3
S530: +35.0, +51.7
S515: +36.2, +52.8
S627: +39.6, +56.3
S588: +47.1, +63.8
S642: +48.0, +64.6
S775: +52.2, +68.8
S931: +56.2, +72.8
In static DFT Al5Bi2Cl21 lies 16.7 meV/atom above AlCl3 and BiCl3, which are DFT's lowest mixture of the solids that the potential put in a mixture at any temperature. With the potential's free energies shifted by DFT, the lowest polymorph with DFT and its free energy above the products in meV per atom are F1 at +15.8 at 100 K, F1 at +17.9 at 300 K, F1 at +19.2 at 450 K, F1 at +31.5 at 600 K and S504 at +101.0 at 900 K. On that basis, at 100 K Al5Bi2Cl21 is unstable, and would split into AlCl3 and BiCl3; at 300 and 450 K it is unstable, and would split into AlBiCl6 and AlCl3; at 600 K it is unstable, and would split into AlBiCl6 and Al2Cl6 gas; at 900 K it is unstable, and would split into Al2Cl6 gas and BiCl3 gas.

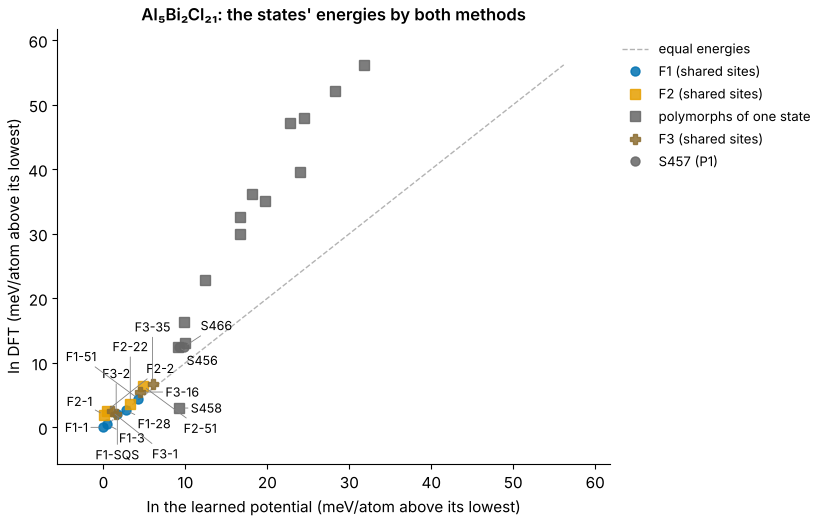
The static energies of the 29 states calculated in r²SCAN+rVV10 against the learned potential's, by polymorph. Both put F1-1 lowest. After a common shift the two differ by 8.9 meV/atom, as a root mean square.

## Each polymorph's properties

Each polymorph has its own properties, averaged over its own orderings and no others. An ordering's share is the potential's, for all the orderings that it stands for, times the Boltzmann factor of what DFT changes in the energy of its cell. Where one ordering's DFT energy is rough, its polymorph keeps the potential's shares, and DFT moves no weight. An error of 1 meV per atom in a large cell is several kT, so DFT's shares can fall on one ordering by chance, and the average under the potential's own shares follows in brackets. The spread is that over the orderings. The polymorphs' properties are for static structures, with no thermal expansion and no shift of the gap by vibrations.

Polymorph F1 at 100 K: F1-1 94%, F1-3 6.1%. That is 1.1 effective orderings, and DFT moved 1.6% of the weight.
volume: 24.70 Å³/atom, spread 0.00 (24.70)
r²SCAN+rVV10 gap: 4.058 eV, spread 0.006 (4.057)
r²SCAN+rVV10 direct gap: 4.104 eV, spread 0.008 (4.103)
gap in the hybrid: 5.958 eV, spread 0.007 (5.958)
mean inverse hole mass: 0.24 per electron mass, spread 0.00 (0.23)
mean inverse electron mass: 0.31 per electron mass, spread 0.00 (0.31)
framework's ε∞: 3.25

Polymorph F1 at 200 K: F1-1 71%, F1-3 27%, F1-28 1.9%. That is 1.7 effective orderings, and DFT moved 3.2% of the weight.
volume: 24.70 Å³/atom, spread 0.01 (24.70)
r²SCAN+rVV10 gap: 4.065 eV, spread 0.014 (4.064)
r²SCAN+rVV10 direct gap: 4.112 eV, spread 0.015 (4.110)
gap in the hybrid: 5.966 eV, spread 0.016 (5.965)
mean inverse hole mass: 0.24 per electron mass, spread 0.01 (0.24)
mean inverse electron mass: 0.31 per electron mass, spread 0.01 (0.31)
framework's ε∞: 3.25

Polymorph F2 at 100 K: F2-1 81%, F2-22 18%, F2-2 1.3%. That is 1.5 effective orderings, and DFT moved 18% of the weight.
volume: 24.75 Å³/atom, spread 0.02 (24.76)
r²SCAN+rVV10 gap: 3.938 eV, spread 0.052 (3.920)
r²SCAN+rVV10 direct gap: 3.989 eV, spread 0.090 (3.954)
gap in the hybrid: 5.812 eV, spread 0.068 (5.787)
mean inverse hole mass: 0.20 per electron mass, spread 0.19 (0.12)
mean inverse electron mass: 0.34 per electron mass, spread 0.01 (0.34)

Polymorph F2 at 200 K: F2-22 58%, F2-1 36%, F2-2 6.3%. That is 2.1 effective orderings, and DFT moved 57% of the weight.
volume: 24.75 Å³/atom, spread 0.03 (24.78)
r²SCAN+rVV10 gap: 3.996 eV, spread 0.064 (3.937)
r²SCAN+rVV10 direct gap: 4.089 eV, spread 0.112 (3.977)
gap in the hybrid: 5.888 eV, spread 0.083 (5.808)
mean inverse hole mass: 0.41 per electron mass, spread 0.24 (0.15)
mean inverse electron mass: 0.36 per electron mass, spread 0.02 (0.33)

Polymorph F2 at 300 K: F2-22 74%, F2-1 19%, F2-2 7.8%. That is 1.7 effective orderings, and DFT moved 65% of the weight.
volume: 24.74 Å³/atom, spread 0.04 (24.79)
r²SCAN+rVV10 gap: 4.019 eV, spread 0.053 (3.956)
r²SCAN+rVV10 direct gap: 4.128 eV, spread 0.094 (4.005)
gap in the hybrid: 5.917 eV, spread 0.069 (5.831)
mean inverse hole mass: 0.49 per electron mass, spread 0.21 (0.21)
mean inverse electron mass: 0.36 per electron mass, spread 0.02 (0.33)

Polymorph F2 at 450 K: F2-22 81%, F2-1 10%, F2-2 7.8%, F2-51 1.2%. That is 1.5 effective orderings, and DFT moved 51% of the weight.
volume: 24.75 Å³/atom, spread 0.04 (24.79)
r²SCAN+rVV10 gap: 4.032 eV, spread 0.043 (3.988)
r²SCAN+rVV10 direct gap: 4.148 eV, spread 0.076 (4.060)
gap in the hybrid: 5.933 eV, spread 0.056 (5.872)
mean inverse hole mass: 0.53 per electron mass, spread 0.18 (0.32)
mean inverse electron mass: 0.36 per electron mass, spread 0.02 (0.34)

Polymorph F2 at 600 K: F2-22 82%, F2-2 7.3%, F2-1 6.8%, F2-51 4.0%. That is 1.5 effective orderings, and DFT moved 36% of the weight.
volume: 24.75 Å³/atom, spread 0.06 (24.79)
r²SCAN+rVV10 gap: 4.038 eV, spread 0.040 (4.014)
r²SCAN+rVV10 direct gap: 4.157 eV, spread 0.067 (4.103)
gap in the hybrid: 5.941 eV, spread 0.050 (5.905)
mean inverse hole mass: 0.54 per electron mass, spread 0.16 (0.39)
mean inverse electron mass: 0.37 per electron mass, spread 0.02 (0.35)

Polymorph F2 at 750 K: F2-22 80%, F2-51 7.7%, F2-2 6.8%, F2-1 5.2%. That is 1.5 effective orderings, and DFT moved 27% of the weight.
volume: 24.76 Å³/atom, spread 0.07 (24.80)
r²SCAN+rVV10 gap: 4.044 eV, spread 0.040 (4.032)
r²SCAN+rVV10 direct gap: 4.163 eV, spread 0.062 (4.130)
gap in the hybrid: 5.946 eV, spread 0.047 (5.926)
mean inverse hole mass: 0.54 per electron mass, spread 0.16 (0.43)
mean inverse electron mass: 0.37 per electron mass, spread 0.02 (0.35)

Polymorph F2 at 900 K: F2-22 78%, F2-51 12%, F2-2 6.3%, F2-1 4.2%. That is 1.6 effective orderings, and DFT moved 22% of the weight.
volume: 24.77 Å³/atom, spread 0.09 (24.80)
r²SCAN+rVV10 gap: 4.049 eV, spread 0.042 (4.044)
r²SCAN+rVV10 direct gap: 4.167 eV, spread 0.058 (4.146)
gap in the hybrid: 5.950 eV, spread 0.046 (5.939)
mean inverse hole mass: 0.53 per electron mass, spread 0.17 (0.44)
mean inverse electron mass: 0.36 per electron mass, spread 0.02 (0.36)

Polymorph F2 at 1050 K: F2-22 75%, F2-51 16%, F2-2 5.9%, F2-1 3.5%. That is 1.7 effective orderings, and DFT moved 19% of the weight.
volume: 24.78 Å³/atom, spread 0.09 (24.81)
r²SCAN+rVV10 gap: 4.053 eV, spread 0.043 (4.053)
r²SCAN+rVV10 direct gap: 4.171 eV, spread 0.056 (4.157)
gap in the hybrid: 5.954 eV, spread 0.045 (5.948)
mean inverse hole mass: 0.52 per electron mass, spread 0.17 (0.44)
mean inverse electron mass: 0.36 per electron mass, spread 0.02 (0.36)

Polymorph F2 at 1200 K: F2-22 72%, F2-51 20%, F2-2 5.5%, F2-1 3.1%. That is 1.8 effective orderings, and DFT moved 17% of the weight.
volume: 24.79 Å³/atom, spread 0.10 (24.82)
r²SCAN+rVV10 gap: 4.057 eV, spread 0.044 (4.059)
r²SCAN+rVV10 direct gap: 4.173 eV, spread 0.053 (4.164)
gap in the hybrid: 5.957 eV, spread 0.044 (5.954)
mean inverse hole mass: 0.51 per electron mass, spread 0.18 (0.44)
mean inverse electron mass: 0.36 per electron mass, spread 0.02 (0.36)

Polymorph F2 at 1500 K: F2-22 66%, F2-51 26%, F2-2 4.9%, F2-1 2.5%. That is 2.0 effective orderings, and DFT moved 14% of the weight.
volume: 24.80 Å³/atom, spread 0.11 (24.83)
r²SCAN+rVV10 gap: 4.064 eV, spread 0.046 (4.067)
r²SCAN+rVV10 direct gap: 4.178 eV, spread 0.050 (4.173)
gap in the hybrid: 5.963 eV, spread 0.043 (5.963)
mean inverse hole mass: 0.49 per electron mass, spread 0.18 (0.43)
mean inverse electron mass: 0.36 per electron mass, spread 0.02 (0.36)

Polymorph F2 at 1800 K: F2-22 62%, F2-51 31%, F2-2 4.5%, F2-1 2.1%. That is 2.1 effective orderings, and DFT moved 11% of the weight.
volume: 24.82 Å³/atom, spread 0.12 (24.84)
r²SCAN+rVV10 gap: 4.068 eV, spread 0.046 (4.072)
r²SCAN+rVV10 direct gap: 4.181 eV, spread 0.048 (4.178)
gap in the hybrid: 5.967 eV, spread 0.043 (5.968)
mean inverse hole mass: 0.47 per electron mass, spread 0.19 (0.43)
mean inverse electron mass: 0.36 per electron mass, spread 0.02 (0.36)

Polymorph F3 at 100 K: F3-2 96%, F3-1 4.2%. That is 1.1 effective orderings, and DFT moved 93% of the weight.
volume: 24.67 Å³/atom, spread 0.02 (24.77)
r²SCAN+rVV10 gap: 3.960 eV, spread 0.020 (3.867)
r²SCAN+rVV10 direct gap: 4.006 eV, spread 0.018 (3.922)
gap in the hybrid: 5.856 eV, spread 0.027 (5.733)
mean inverse hole mass: 0.24 per electron mass, spread 0.01 (0.19)
mean inverse electron mass: 0.19 per electron mass, spread 0.02 (0.31)

Polymorph F3 at 200 K: F3-2 83%, F3-1 17%. That is 1.4 effective orderings, and DFT moved 68% of the weight.
volume: 24.68 Å³/atom, spread 0.05 (24.76)
r²SCAN+rVV10 gap: 3.948 eV, spread 0.038 (3.879)
r²SCAN+rVV10 direct gap: 3.995 eV, spread 0.034 (3.933)
gap in the hybrid: 5.839 eV, spread 0.050 (5.749)
mean inverse hole mass: 0.23 per electron mass, spread 0.02 (0.19)
mean inverse electron mass: 0.21 per electron mass, spread 0.05 (0.29)

Polymorph F3 at 300 K: F3-2 73%, F3-1 24%, F3-16 3.1%. That is 1.7 effective orderings, and DFT moved 49% of the weight.
volume: 24.71 Å³/atom, spread 0.09 (24.76)
r²SCAN+rVV10 gap: 3.942 eV, spread 0.045 (3.893)
r²SCAN+rVV10 direct gap: 3.990 eV, spread 0.040 (3.946)
gap in the hybrid: 5.832 eV, spread 0.058 (5.767)
mean inverse hole mass: 0.23 per electron mass, spread 0.03 (0.20)
mean inverse electron mass: 0.22 per electron mass, spread 0.05 (0.28)

Polymorph F3 at 450 K: F3-2 57%, F3-1 25%, F3-16 17%, F3-35 1.5%. That is 2.4 effective orderings, and DFT moved 29% of the weight.
volume: 24.78 Å³/atom, spread 0.17 (24.81)
r²SCAN+rVV10 gap: 3.950 eV, spread 0.052 (3.921)
r²SCAN+rVV10 direct gap: 3.997 eV, spread 0.048 (3.971)
gap in the hybrid: 5.840 eV, spread 0.067 (5.803)
mean inverse hole mass: 0.25 per electron mass, spread 0.05 (0.23)
mean inverse electron mass: 0.23 per electron mass, spread 0.06 (0.26)

Polymorph F3 at 600 K: F3-2 40%, F3-16 35%, F3-1 20%, F3-35 5.2%. That is 3.1 effective orderings, and DFT moved 18% of the weight.
volume: 24.87 Å³/atom, spread 0.21 (24.89)
r²SCAN+rVV10 gap: 3.965 eV, spread 0.055 (3.950)
r²SCAN+rVV10 direct gap: 4.011 eV, spread 0.051 (3.997)
gap in the hybrid: 5.858 eV, spread 0.069 (5.838)
mean inverse hole mass: 0.27 per electron mass, spread 0.06 (0.26)
mean inverse electron mass: 0.23 per electron mass, spread 0.07 (0.25)

Polymorph F3 at 750 K: F3-16 47%, F3-2 29%, F3-1 15%, F3-35 10%. That is 3.0 effective orderings, and DFT moved 11% of the weight.
volume: 24.94 Å³/atom, spread 0.22 (24.95)
r²SCAN+rVV10 gap: 3.978 eV, spread 0.053 (3.970)
r²SCAN+rVV10 direct gap: 4.024 eV, spread 0.050 (4.016)
gap in the hybrid: 5.873 eV, spread 0.066 (5.862)
mean inverse hole mass: 0.29 per electron mass, spread 0.06 (0.29)
mean inverse electron mass: 0.24 per electron mass, spread 0.09 (0.25)

Polymorph F3 at 900 K: F3-16 53%, F3-2 21%, F3-35 14%, F3-1 12%. That is 2.8 effective orderings, and DFT moved 7.9% of the weight.
volume: 24.99 Å³/atom, spread 0.21 (25.00)
r²SCAN+rVV10 gap: 3.987 eV, spread 0.049 (3.982)
r²SCAN+rVV10 direct gap: 4.033 eV, spread 0.047 (4.028)
gap in the hybrid: 5.883 eV, spread 0.061 (5.876)
mean inverse hole mass: 0.30 per electron mass, spread 0.06 (0.30)
mean inverse electron mass: 0.25 per electron mass, spread 0.10 (0.25)

Polymorph F3 at 1050 K: F3-16 57%, F3-35 17%, F3-2 16%, F3-1 9.4%. That is 2.6 effective orderings, and DFT moved 6.0% of the weight.
volume: 25.03 Å³/atom, spread 0.20 (25.03)
r²SCAN+rVV10 gap: 3.993 eV, spread 0.046 (3.990)
r²SCAN+rVV10 direct gap: 4.039 eV, spread 0.044 (4.035)
gap in the hybrid: 5.890 eV, spread 0.056 (5.885)
mean inverse hole mass: 0.31 per electron mass, spread 0.06 (0.31)
mean inverse electron mass: 0.25 per electron mass, spread 0.10 (0.25)

Polymorph F3 at 1200 K: F3-16 58%, F3-35 20%, F3-2 13%, F3-1 7.8%. That is 2.5 effective orderings, and DFT moved 4.8% of the weight.
volume: 25.05 Å³/atom, spread 0.20 (25.05)
r²SCAN+rVV10 gap: 3.997 eV, spread 0.043 (3.995)
r²SCAN+rVV10 direct gap: 4.044 eV, spread 0.042 (4.041)
gap in the hybrid: 5.894 eV, spread 0.052 (5.891)
mean inverse hole mass: 0.32 per electron mass, spread 0.05 (0.32)
mean inverse electron mass: 0.26 per electron mass, spread 0.11 (0.26)

Polymorph F3 at 1500 K: F3-16 60%, F3-35 25%, F3-2 10%, F3-1 5.9%. That is 2.3 effective orderings, and DFT moved 3.5% of the weight.
volume: 25.08 Å³/atom, spread 0.18 (25.08)
r²SCAN+rVV10 gap: 4.002 eV, spread 0.038 (4.001)
r²SCAN+rVV10 direct gap: 4.049 eV, spread 0.038 (4.047)
gap in the hybrid: 5.899 eV, spread 0.046 (5.897)
mean inverse hole mass: 0.32 per electron mass, spread 0.05 (0.32)
mean inverse electron mass: 0.27 per electron mass, spread 0.12 (0.27)

Polymorph F3 at 1800 K: F3-16 59%, F3-35 28%, F3-2 7.8%, F3-1 4.8%. That is 2.3 effective orderings, and DFT moved 2.8% of the weight.
volume: 25.10 Å³/atom, spread 0.17 (25.10)
r²SCAN+rVV10 gap: 4.005 eV, spread 0.035 (4.004)
r²SCAN+rVV10 direct gap: 4.052 eV, spread 0.035 (4.051)
gap in the hybrid: 5.902 eV, spread 0.042 (5.901)
mean inverse hole mass: 0.32 per electron mass, spread 0.04 (0.32)
mean inverse electron mass: 0.28 per electron mass, spread 0.12 (0.28)

Polymorph S458, which is taken as one ordered structure:
volume: 24.87 Å³/atom
r²SCAN+rVV10 gap: 3.896 eV
r²SCAN+rVV10 direct gap: 3.947 eV
gap in the hybrid: 5.759 eV
mean inverse hole mass: 0.12 per electron mass
mean inverse electron mass: 0.30 per electron mass

Polymorph S456, which is taken as one ordered structure:
volume: 25.10 Å³/atom
r²SCAN+rVV10 gap: 3.977 eV
r²SCAN+rVV10 direct gap: 4.042 eV
gap in the hybrid: 5.948 eV
mean inverse hole mass: 0.15 per electron mass
mean inverse electron mass: 0.30 per electron mass

Polymorph S457, which is taken as one ordered structure:
volume: 24.95 Å³/atom
r²SCAN+rVV10 gap: 3.639 eV
r²SCAN+rVV10 direct gap: 3.645 eV
gap in the hybrid: 5.548 eV
mean inverse hole mass: 0.11 per electron mass
mean inverse electron mass: 0.30 per electron mass

Polymorph S467, which is taken as one ordered structure:
volume: 25.26 Å³/atom
r²SCAN+rVV10 gap: 3.707 eV
r²SCAN+rVV10 direct gap: 3.763 eV
gap in the hybrid: 5.605 eV
mean inverse hole mass: 0.20 per electron mass
mean inverse electron mass: 0.21 per electron mass

Polymorph S465, which is taken as one ordered structure:
volume: 26.06 Å³/atom
r²SCAN+rVV10 gap: 4.021 eV
r²SCAN+rVV10 direct gap: 4.031 eV
gap in the hybrid: 6.023 eV
mean inverse hole mass: 0.11 per electron mass
mean inverse electron mass: 0.13 per electron mass

Polymorph S477, which is taken as one ordered structure:
volume: 28.07 Å³/atom
r²SCAN+rVV10 gap: 3.453 eV
r²SCAN+rVV10 direct gap: 3.477 eV
gap in the hybrid: 5.865 eV
mean inverse hole mass: 0.20 per electron mass
mean inverse electron mass: 0.48 per electron mass
framework's ε∞: 2.94

Polymorph S504, which is taken as one ordered structure:
volume: 28.57 Å³/atom
r²SCAN+rVV10 gap: 3.604 eV
r²SCAN+rVV10 direct gap: 3.606 eV
gap in the hybrid: 5.727 eV
mean inverse hole mass: 0.10 per electron mass
mean inverse electron mass: 0.43 per electron mass

Polymorph S503, which is taken as one ordered structure:
volume: 28.71 Å³/atom
r²SCAN+rVV10 gap: 3.807 eV
r²SCAN+rVV10 direct gap: 3.828 eV
gap in the hybrid: 6.025 eV
mean inverse hole mass: 0.20 per electron mass
mean inverse electron mass: 0.07 per electron mass

Polymorph S530, which is taken as one ordered structure:
volume: 30.42 Å³/atom
r²SCAN+rVV10 gap: 3.856 eV
r²SCAN+rVV10 direct gap: 3.861 eV
gap in the hybrid: 6.069 eV
mean inverse hole mass: 0.15 per electron mass
mean inverse electron mass: 0.39 per electron mass

Polymorph S515, which is taken as one ordered structure:
volume: 29.36 Å³/atom
r²SCAN+rVV10 gap: 3.813 eV
r²SCAN+rVV10 direct gap: 3.817 eV
gap in the hybrid: 6.016 eV
mean inverse hole mass: 0.12 per electron mass
mean inverse electron mass: 0.06 per electron mass

Polymorph S627, which is taken as one ordered structure:
volume: 27.04 Å³/atom
r²SCAN+rVV10 gap: 3.453 eV
r²SCAN+rVV10 direct gap: 3.458 eV
gap in the hybrid: 5.619 eV
mean inverse hole mass: 0.00 per electron mass
mean inverse electron mass: 0.21 per electron mass

Polymorph S588, which is taken as one ordered structure:
volume: 30.07 Å³/atom
r²SCAN+rVV10 gap: 4.190 eV
r²SCAN+rVV10 direct gap: 4.226 eV
gap in the hybrid: 6.910 eV
mean inverse hole mass: 0.16 per electron mass
mean inverse electron mass: 0.14 per electron mass
framework's ε∞: 2.68

Polymorph S642, which is taken as one ordered structure:
volume: 29.91 Å³/atom
r²SCAN+rVV10 gap: 3.919 eV
r²SCAN+rVV10 direct gap: 3.919 eV
gap in the hybrid: 6.160 eV
mean inverse hole mass: 0.11 per electron mass
mean inverse electron mass: 0.09 per electron mass

Polymorph S775, which is taken as one ordered structure:
volume: 30.24 Å³/atom
r²SCAN+rVV10 gap: 4.365 eV
r²SCAN+rVV10 direct gap: 4.400 eV
gap in the hybrid: 7.113 eV
mean inverse hole mass: 0.08 per electron mass
mean inverse electron mass: 0.14 per electron mass
framework's ε∞: 2.66

Polymorph S931, which is taken as one ordered structure:
volume: 29.71 Å³/atom
r²SCAN+rVV10 gap: 3.954 eV
r²SCAN+rVV10 direct gap: 3.984 eV
gap in the hybrid: 6.624 eV
mean inverse hole mass: 0.13 per electron mass
mean inverse electron mass: 0.06 per electron mass
framework's ε∞: 2.71

The average r²SCAN+rVV10 gap of polymorph F1 at 300 K, as each ordering's share times its value:
F1-1: 0.5021 × 4.056 = 2.0366
F1-3: 0.3886 × 4.083 = 1.5865
F1-28: 0.1080 × 4.126 = 0.4456
F1-51: 0.0014 × 4.109 = 0.0056
The sum is 4.0743 over shares of 1.0001, which gives 4.074 eV.

The average r²SCAN+rVV10 gap of polymorph F1 at 900 K, as each ordering's share times its value:
F1-28: 0.5028 × 4.126 = 2.0744
F1-3: 0.2743 × 4.083 = 1.1199
F1-51: 0.1181 × 4.109 = 0.4853
F1-1: 0.1048 × 4.056 = 0.4251
The sum is 4.1046 over shares of 1.0000, which gives 4.105 eV.

The average r²SCAN+rVV10 gap of polymorph F2 at 300 K, as each ordering's share times its value:
F2-22: 0.7359 × 4.048 = 2.9792
F2-1: 0.1851 × 3.913 = 0.7244
F2-2: 0.0779 × 3.994 = 0.3111
F2-51: 0.0011 × 4.129 = 0.0047
The sum is 4.0194 over shares of 1.0000, which gives 4.019 eV.

The average r²SCAN+rVV10 gap of polymorph F2 at 900 K, as each ordering's share times its value:
F2-22: 0.7758 × 4.048 = 3.1407
F2-51: 0.1192 × 4.129 = 0.4922
F2-2: 0.0631 × 3.994 = 0.2519
F2-1: 0.0419 × 3.913 = 0.1640
The sum is 4.0488 over shares of 1.0000, which gives 4.049 eV.

The average r²SCAN+rVV10 gap of polymorph F3 at 300 K, as each ordering's share times its value:
F3-2: 0.7303 × 3.965 = 2.8954
F3-1: 0.2380 × 3.864 = 0.9197
F3-16: 0.0309 × 4.015 = 0.1241
F3-35: 0.0008 × 4.018 = 0.0033
The sum is 3.9425 over shares of 1.0000, which gives 3.942 eV.

The average r²SCAN+rVV10 gap of polymorph F3 at 900 K, as each ordering's share times its value:
F3-16: 0.5327 × 4.015 = 2.1390
F3-2: 0.2117 × 3.965 = 0.8393
F3-35: 0.1385 × 4.018 = 0.5565
F3-1: 0.1171 × 3.864 = 0.4525
The sum is 3.9873 over shares of 1.0000, which gives 3.987 eV.

The mean density of states of polymorph F1 at 300 K, per eV and atom, every 0.2 eV from -8 eV, with each ordering's valence top or Fermi level at 0:
0.00 0.00 0.00 0.00 0.00 0.00 0.00 0.00 0.00 0.00 0.00 0.06 0.19 0.34 0.24 0.26 0.42 0.24 0.07 0.53 0.84 0.89 0.80 0.88 0.77 0.60 0.64 0.49 0.65 0.76 0.99 1.31 1.50 1.64 1.62 1.47 1.57 1.53 0.49 0.37 0.31 0.01 0.00 0.00 0.00 0.00 0.00 0.00 0.00 0.00 0.00 0.00 0.00 0.00 0.00 0.00 0.00 0.00 0.00 0.00 0.09 0.32 0.32 0.43 0.43 0.30 0.15 0.09 0.03 0.29 0.53

The mean density of states of polymorph F1 at 900 K, per eV and atom, every 0.2 eV from -8 eV, with each ordering's valence top or Fermi level at 0:
0.00 0.00 0.00 0.00 0.00 0.00 0.00 0.00 0.00 0.00 0.00 0.09 0.22 0.31 0.23 0.30 0.40 0.21 0.09 0.62 0.84 0.89 0.80 0.87 0.75 0.58 0.63 0.50 0.67 0.77 1.06 1.35 1.51 1.61 1.61 1.50 1.61 1.40 0.37 0.39 0.28 0.01 0.00 0.00 0.00 0.00 0.00 0.00 0.00 0.00 0.00 0.00 0.00 0.00 0.00 0.00 0.00 0.00 0.00 0.00 0.07 0.34 0.36 0.46 0.36 0.32 0.14 0.09 0.06 0.37 0.55

The mean density of states of polymorph F2 at 300 K, per eV and atom, every 0.2 eV from -8 eV, with each ordering's valence top or Fermi level at 0:
0.00 0.00 0.00 0.00 0.00 0.00 0.00 0.00 0.00 0.00 0.00 0.10 0.29 0.25 0.24 0.31 0.35 0.20 0.13 0.64 0.87 0.84 0.82 0.85 0.74 0.63 0.57 0.58 0.67 0.78 1.09 1.33 1.42 1.59 1.66 1.49 1.72 1.34 0.32 0.42 0.24 0.01 0.00 0.00 0.00 0.00 0.00 0.00 0.00 0.00 0.00 0.00 0.00 0.00 0.00 0.00 0.00 0.00 0.00 0.01 0.14 0.36 0.39 0.39 0.19 0.35 0.14 0.12 0.10 0.43 0.57

The mean density of states of polymorph F2 at 900 K, per eV and atom, every 0.2 eV from -8 eV, with each ordering's valence top or Fermi level at 0:
0.00 0.00 0.00 0.00 0.00 0.00 0.00 0.00 0.00 0.00 0.00 0.11 0.30 0.24 0.25 0.32 0.35 0.17 0.14 0.69 0.89 0.84 0.82 0.85 0.72 0.62 0.56 0.59 0.69 0.79 1.13 1.36 1.44 1.62 1.65 1.48 1.73 1.25 0.23 0.43 0.22 0.01 0.00 0.00 0.00 0.00 0.00 0.00 0.00 0.00 0.00 0.00 0.00 0.00 0.00 0.00 0.00 0.00 0.00 0.00 0.12 0.37 0.40 0.43 0.21 0.32 0.12 0.14 0.10 0.48 0.57

The mean density of states of polymorph F3 at 300 K, per eV and atom, every 0.2 eV from -8 eV, with each ordering's valence top or Fermi level at 0:
0.00 0.00 0.00 0.00 0.00 0.00 0.00 0.00 0.00 0.00 0.01 0.13 0.26 0.24 0.23 0.27 0.41 0.21 0.11 0.64 0.81 0.84 0.80 0.90 0.75 0.64 0.60 0.50 0.63 0.83 1.01 1.33 1.46 1.64 1.68 1.55 1.54 1.40 0.40 0.40 0.26 0.01 0.00 0.00 0.00 0.00 0.00 0.00 0.00 0.00 0.00 0.00 0.00 0.00 0.00 0.00 0.00 0.00 0.00 0.03 0.18 0.23 0.27 0.37 0.42 0.38 0.20 0.04 0.08 0.41 0.51

The mean density of states of polymorph F3 at 900 K, per eV and atom, every 0.2 eV from -8 eV, with each ordering's valence top or Fermi level at 0:
0.00 0.00 0.00 0.00 0.00 0.00 0.00 0.00 0.00 0.00 0.01 0.12 0.25 0.24 0.23 0.33 0.39 0.20 0.09 0.63 0.84 0.85 0.81 0.88 0.77 0.63 0.62 0.47 0.63 0.83 1.02 1.38 1.45 1.67 1.70 1.48 1.49 1.45 0.37 0.39 0.28 0.01 0.00 0.00 0.00 0.00 0.00 0.00 0.00 0.00 0.00 0.00 0.00 0.00 0.00 0.00 0.00 0.00 0.00 0.01 0.14 0.25 0.32 0.37 0.48 0.33 0.15 0.08 0.07 0.41 0.54

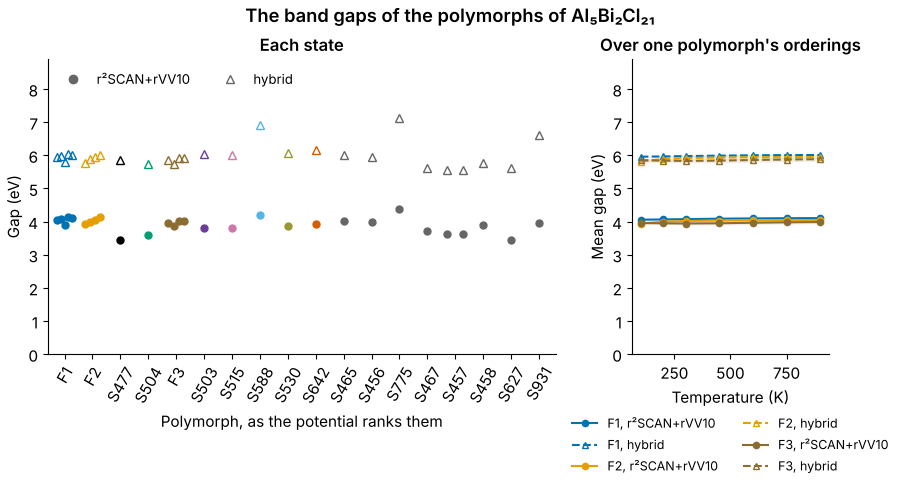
Left, the gaps of each polymorph's states that have DFT, with the hybrid's as triangles; in r²SCAN+rVV10 F1 has 3.90 to 4.13 eV, counting the cell that began quasirandom. Right, each polymorph with shared sites averaged over its own static orderings alone, with their spread shaded. In r²SCAN+rVV10 F1 has 4.07 eV at 300 K and 4.10 at 900 K; F2 has 4.02 eV at 300 K and 4.05 at 900 K; F3 has 3.94 eV at 300 K and 3.99 at 900 K.

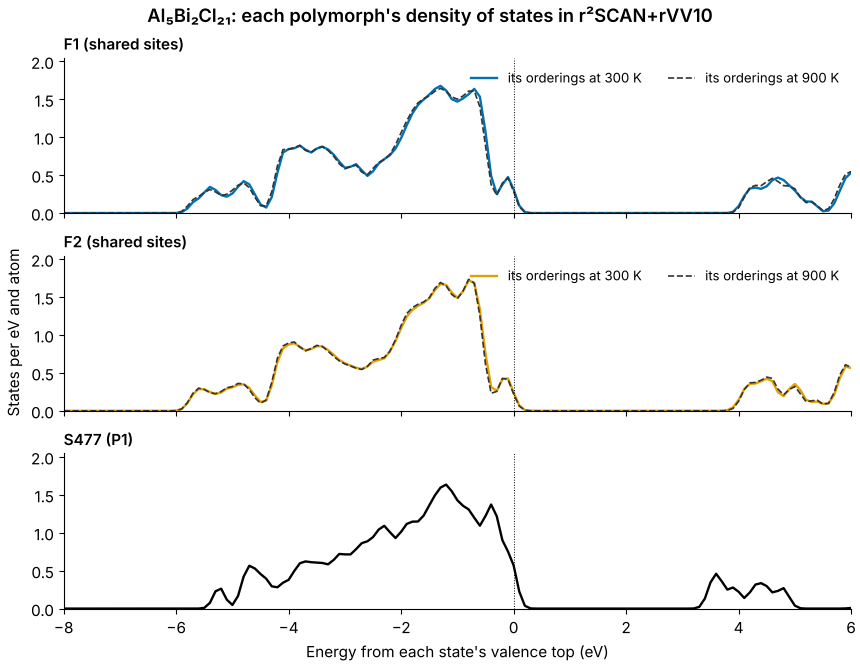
The density of states of F1, F2 and S477, the lowest 3 polymorphs in the potential at 300 K that have DFT. F1 and F2 are each averaged over its own static orderings, as weighted at 300 and 900 K. Each state's valence top is put at 0, and each is smeared by 0.1 eV.
